# Inelastic neutron scattering: K2NaCa6Ta6Tl2CuO24, polymorph S2

The nominal charges in K2NaCa6Ta6Tl2CuO24 are K +1, Na +1, Ca +2, Ta +5, Tl +1, Cu +1 and O -2.

The phonons here are calculated in the learned interatomic potential that was used for the structure search.

A neutron that creates a phonon loses that phonon's energy, so the scattering at each momentum transfer Q maps the spectrum. For one mode of angular frequency ω and eigenvector e, the strength is |Σ b·exp(−Q·U·Q/2)·(Q·e)/√m|²·(n + 1)·ħ/(2ω). Σ runs over the primitive cell's N atoms, b is the natural element's coherent scattering length in pymatgen's table, U the atom's mean square displacement, m its mass and n the mode's occupation. The dynamical matrix is taken at Q with the atoms' positions in its phases, so e already holds the phase factor through which the atoms interfere. S(Q, E) is the sum of the strengths in an energy bin, averaged over the directions of Q, and divided by N and by the bin's width. Modes under 0.1 THz are left out.

## Polymorph S2

The phonons are the learned potential's, from a supercell of 2562 atoms. In each of 40 shells of Q, 0.25 1/Å thick, 100 vectors were drawn at random. The table gives S(Q, E) in thousandths of fm² per meV and atom, averaged over ranges of Q in 1/Å. Empty rows are skipped. Below the optical modes the scattering comes from few of the vectors, and is the least sure. Warming fills the low modes, but its thermal factor also weakens every one-phonon line, so the warm spectrum can lie under the cold one at high energies.

| Energy (meV) | 20 K, Q 0 to 2 | 20 K, Q 2 to 4 | 20 K, Q 4 to 6 | 20 K, Q 6 to 8 | 20 K, Q 8 to 10 | 300 K, Q 2 to 10 |
| --- | --- | --- | --- | --- | --- | --- |
| 0.0 to 2.6 | 0.4 | 6.7 | 12.4 | 18.1 | 45.3 | 149.2 |
| 2.6 to 5.2 | 2.1 | 22.7 | 60.1 | 114.9 | 158.3 | 289.8 |
| 5.2 to 7.8 | 2.3 | 25.2 | 58.7 | 109.9 | 162.6 | 223.6 |
| 7.8 to 10.4 | 1.8 | 18.9 | 45.7 | 79.5 | 132.5 | 147.5 |
| 10.4 to 13.0 | 2.1 | 20.8 | 49.5 | 93.4 | 139.8 | 139.6 |
| 13.0 to 15.6 | 1.3 | 13.3 | 32.4 | 62.9 | 88.1 | 74.3 |
| 15.6 to 18.2 | 1.2 | 11.4 | 27.8 | 53.8 | 77.5 | 57.3 |
| 18.2 to 20.8 | 1.2 | 11.9 | 28.8 | 58.4 | 80.8 | 57.1 |
| 20.8 to 23.4 | 1.3 | 13.9 | 31.1 | 61.3 | 90.6 | 58.1 |
| 23.4 to 26.0 | 1.8 | 17.9 | 42.6 | 78.4 | 111.0 | 68.1 |
| 26.0 to 28.6 | 1.4 | 14.8 | 37.5 | 69.4 | 100.3 | 56.9 |
| 28.6 to 31.2 | 1.1 | 11.5 | 28.0 | 51.9 | 75.7 | 42.6 |
| 31.2 to 33.8 | 0.8 | 7.4 | 18.1 | 33.6 | 54.7 | 28.6 |
| 33.8 to 36.4 | 0.8 | 6.4 | 16.7 | 31.5 | 47.0 | 24.3 |
| 36.4 to 39.0 | 1.4 | 11.4 | 31.5 | 60.8 | 86.9 | 45.8 |
| 39.0 to 41.6 | 1.3 | 11.4 | 32.5 | 55.4 | 78.6 | 41.8 |
| 41.6 to 44.2 | 1.0 | 8.2 | 21.4 | 37.3 | 55.1 | 28.1 |
| 44.2 to 46.8 | 1.6 | 11.9 | 31.7 | 51.1 | 76.1 | 38.7 |
| 46.8 to 49.4 | 0.9 | 6.9 | 18.0 | 30.7 | 45.4 | 22.1 |
| 49.4 to 52.0 | 1.2 | 7.9 | 20.5 | 33.6 | 49.8 | 23.9 |
| 52.0 to 54.6 | 0.5 | 3.2 | 8.3 | 13.3 | 21.7 | 9.9 |
| 54.6 to 57.2 | 1.3 | 6.1 | 16.4 | 30.2 | 45.6 | 20.5 |
| 57.2 to 59.8 | 2.0 | 8.3 | 20.5 | 38.1 | 56.7 | 25.6 |
| 59.8 to 62.4 | 1.3 | 5.7 | 15.4 | 27.2 | 43.1 | 18.6 |
| 62.4 to 65.0 | 0.6 | 3.7 | 10.3 | 17.0 | 25.1 | 11.4 |
| 65.0 to 67.6 | 0.0 | 0.2 | 0.7 | 1.2 | 2.2 | 0.9 |
| 67.6 to 70.2 | 0.1 | 0.8 | 2.0 | 4.9 | 6.1 | 2.9 |
| 70.2 to 72.8 | 0.2 | 1.7 | 3.8 | 7.3 | 9.2 | 4.6 |
| 72.8 to 75.4 | 0.4 | 2.6 | 6.8 | 11.4 | 17.5 | 7.9 |
| 75.4 to 78.0 | 0.4 | 2.8 | 7.0 | 13.2 | 20.8 | 8.9 |
| 78.0 to 80.6 | 1.0 | 6.1 | 16.2 | 29.7 | 45.2 | 19.7 |
| 80.6 to 83.2 | 0.6 | 3.6 | 9.9 | 18.7 | 27.7 | 11.9 |
| 83.2 to 85.8 | 0.5 | 3.5 | 9.1 | 17.9 | 26.3 | 11.2 |
| 85.8 to 88.4 | 0.4 | 2.2 | 5.9 | 10.7 | 17.0 | 6.9 |
| 88.4 to 91.0 | 0.2 | 1.8 | 4.4 | 8.5 | 11.7 | 5.2 |
| 91.0 to 93.6 | 0.0 | 0.3 | 0.7 | 1.1 | 1.8 | 0.7 |
| 96.2 to 98.8 | 1.3 | 4.8 | 13.0 | 21.0 | 35.0 | 14.1 |
| 98.8 to 101.4 | 0.4 | 1.6 | 4.4 | 7.7 | 11.2 | 4.7 |
| 101.4 to 104.0 | 0.2 | 0.7 | 1.9 | 2.8 | 5.1 | 1.9 |

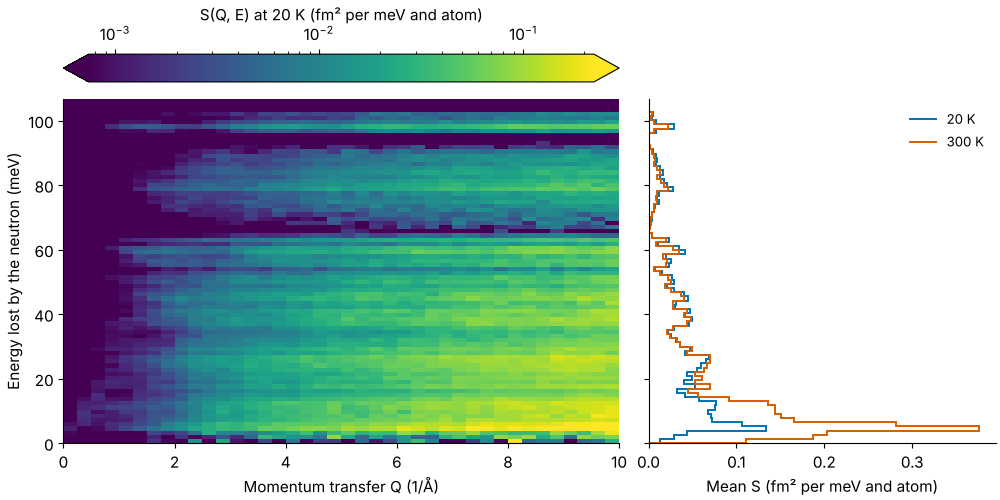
The coherent one-phonon scattering by a powder of S2 at 20 K (left, on a logarithmic scale), and its mean over Q from 2 to 10 1/Å at two temperatures (right). The speckle comes from sampling 100 vectors in each shell of Q.

These are the peaks of the mean spectrum at 20 K. A peak is a bin, 1.30 meV wide, that stands over three combined standard errors above the dip between it and any higher one. The search starts after the first bin that lies wholly above 0.1 THz, and at most the ten highest are listed.

| Energy (meV) | THz | S (fm² per meV and atom) | Standard error of S over ten batches of directions |
| --- | --- | --- | --- |
| 4.6 | 1.10 | 0.1340 | ±0.0038 |
| 12.4 | 2.99 | 0.0765 | ±0.0010 |
| 17.6 | 4.25 | 0.0524 | ±0.0008 |
| 20.2 | 4.87 | 0.0491 | ±0.0009 |
| 26.7 | 6.45 | 0.0692 | ±0.0013 |
| 29.3 | 7.08 | 0.0477 | ±0.0015 |
| 38.4 | 9.28 | 0.0498 | ±0.0011 |
| 44.9 | 10.85 | 0.0450 | ±0.0018 |
| 50.1 | 12.11 | 0.0293 | ±0.0009 |
| 59.2 | 14.31 | 0.0417 | ±0.0005 |

## Limits

As a test, six supercells were drawn from the harmonic phonons' own distribution of displacements, with zero-point motion. This is the rms force that the harmonic constants miss in them, as a share of the whole, at the first of 100, 300 and 600 K where it passes 40%. The test's supercell is smaller than the phonons', and has harmonic constants of its own. A large share need not shift an element's mean frequency much.

| T (K) | All atoms of S2 | O | Na | K | Ca | Cu | Ta | Tl |
| --- | --- | --- | --- | --- | --- | --- | --- | --- |
| 300 | 21% | 20% | 31% | 34% | 23% | 31% | 20% | 43% |

The bars cover the sampling alone. Incoherent scattering, absorption, scattering by several phonons and the modes' widths are left out, as is which Q and E an instrument can reach. With the force constants interpolated between the supercell's own wave vectors, S2 has imaginary modes down to 0.22i THz, which are left out of any sum that meets them. At q = (−2/11, 0, 1/11) in the conventional cell's reciprocal axes, interpolation gives 0.22i THz, and a supercell that holds that wave vector gives 0.23 THz. So that mode is an artefact of the interpolation. For Tl in S2 43% of the rms force isn't harmonic at 300 K, so that element's motion is rough from there. No separate long-range electric term is added to the phonons, so the splitting of longitudinal from transverse optical modes is missing at Γ and rough near it.

Further known sources of error: the cell's limited size.
